# The vibrations of CoSn4S2N2O12

The nominal charges in CoSn4S2N2O12 are Co +2, Sn +4, S +6, N -3 and O -2. These are the harmonic vibrations of its low states, in a learned interatomic potential.

## S1, at 0.0 meV/atom

Harmonic phonons, in a supercell of 168 atoms: the mean frequency is 12.28 THz and the highest 70.96 THz.
This small supercell only interpolates most wave vectors, so imaginary modes in it are weak evidence of instability. They came out at q = (0.5, 0, 0.5), 0.85i THz (its cell is too large to follow); q = (0.5, 0, 0), 0.85i THz (its cell is too large to follow); q = (0, 0.5, 0.5), 0.78i THz (its cell is too large to follow); q = (0, 0.5, 0), 0.60i THz (its cell is too large to follow).
On the mesh, 0.3% of the modes came out below 0.3i THz. Imaginary modes count as real in what follows.
The zero-point energy is 76.2 meV/atom. The vibrational free energy is 40.9 meV/atom at 300 K and -182.1 at 900 K, with entropies of 2.69 and 5.53 k per atom.

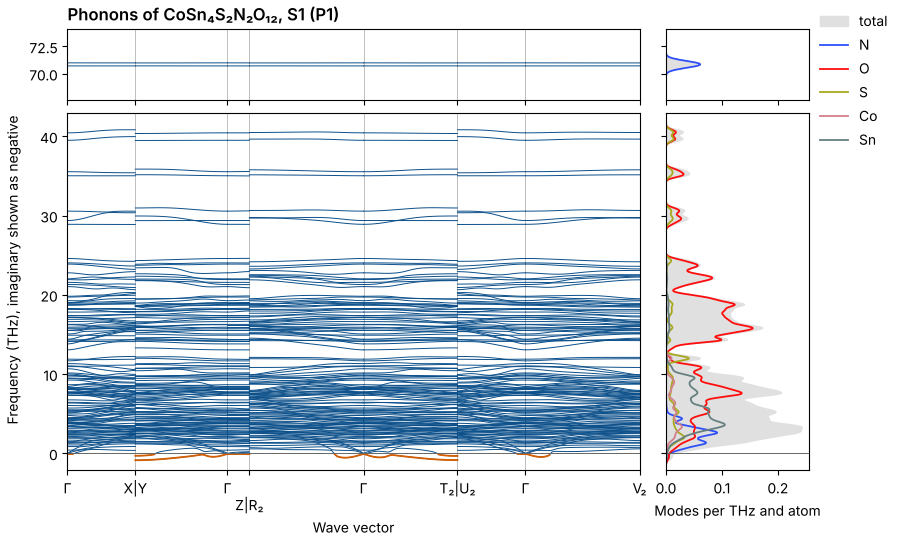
The phonon dispersion of S1, the lowest state, and its density of states by element, from finite displacements in a supercell of 1344 atoms in the learned potential, with no splitting of longitudinal and transverse optical modes at Γ (the frequency axis is broken). Branches fall to 0.87i THz, and 0.2% of all modes lie below 0.3i THz, so it is dynamically unstable. The top tenth of the frequency range, which ends near 71.0 THz, is 100% N by kinetic energy.

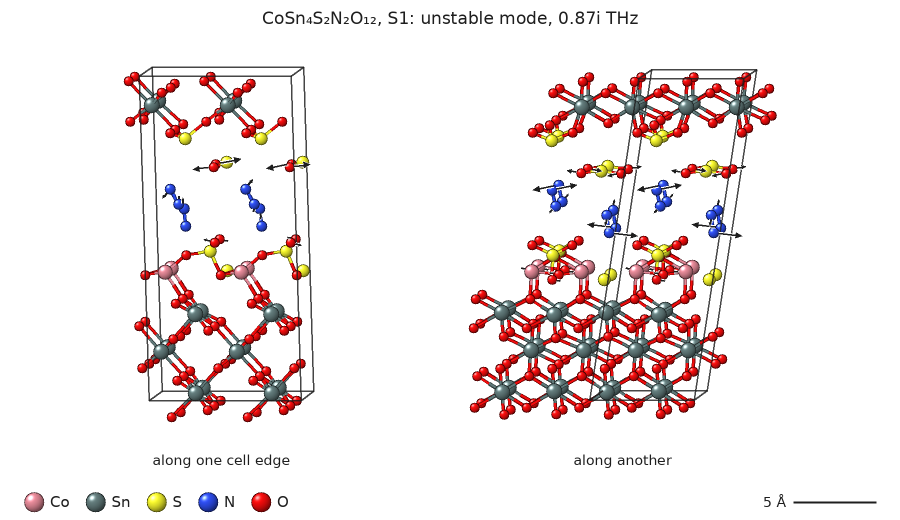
The softest mode of S1 among the wave vectors that the supercell holds, 0.87i THz at q = (0.5, 0, 0) in the primitive cell's axes, which is 47% O and 44% N by kinetic energy. Moved along it and relaxed, the structure fell by 0.4 meV/atom. The arrows give the atoms' displacements, much enlarged and seen along two edges of the cell. Those under 15% of the largest are left out.

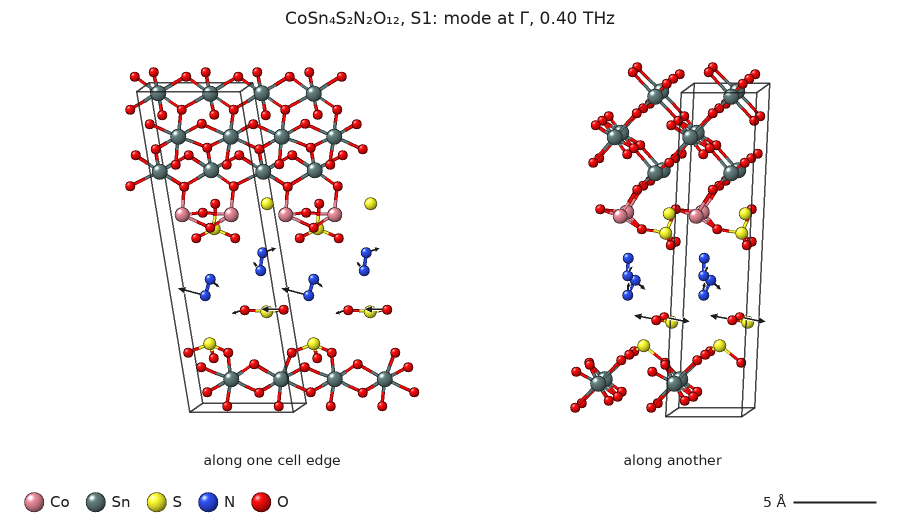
The lowest optical mode at Γ, in S1: 0.40 THz (13 cm⁻¹). By kinetic energy it is 60% O and 35% N. The arrows give the atoms' displacements, much enlarged and seen along two edges of the cell. Those under 15% of the largest are left out.

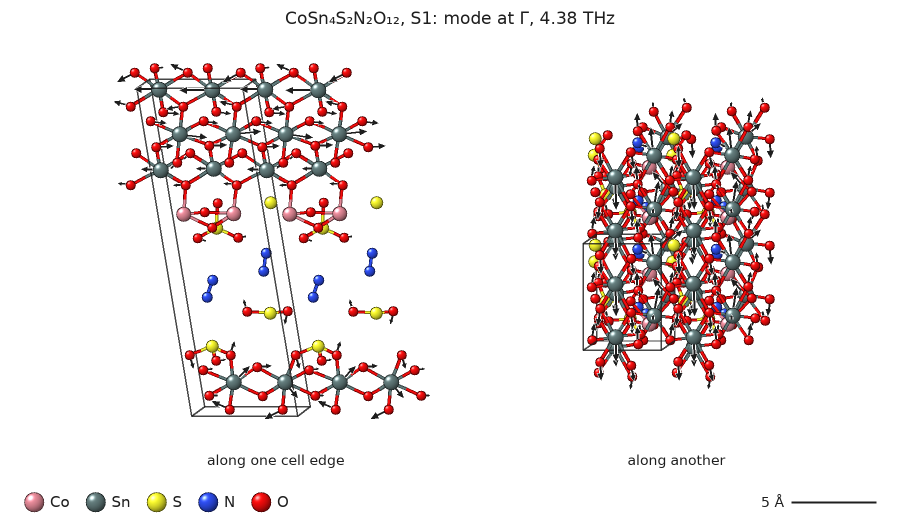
The mode at Γ in which Sn carries most of the motion, in S1: 4.38 THz (146 cm⁻¹). By kinetic energy it is 89% Sn. The arrows give the atoms' displacements, much enlarged and seen along two edges of the cell. Those under 15% of the largest are left out.

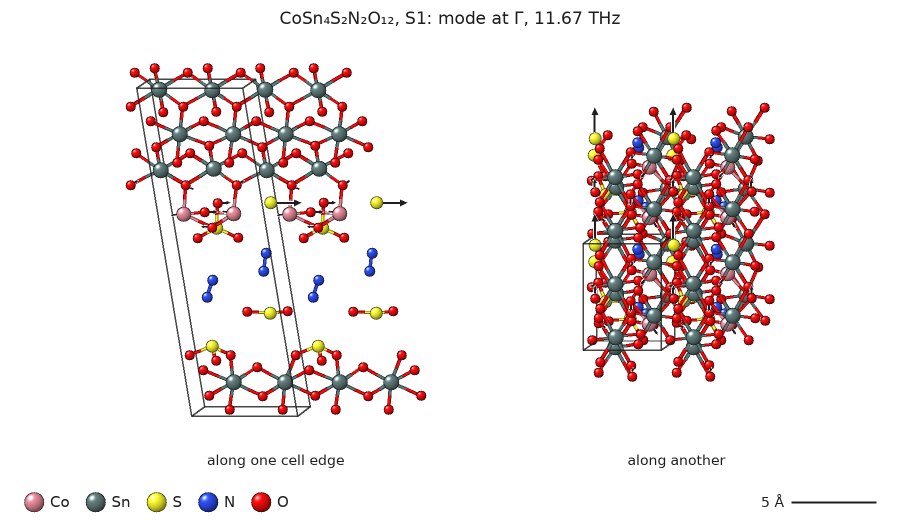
The mode at Γ in which S carries most of the motion, in S1: 11.67 THz (389 cm⁻¹). By kinetic energy it is 69% S, 19% Co and 11% O. The arrows give the atoms' displacements, much enlarged and seen along two edges of the cell. Those under 15% of the largest are left out.

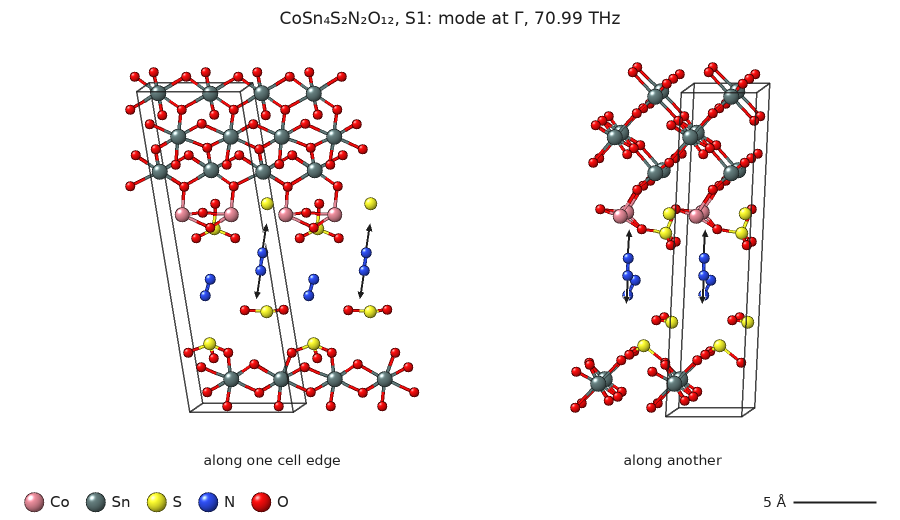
The highest mode at Γ, in S1: 70.99 THz (2368 cm⁻¹). By kinetic energy it is 100% N. The arrows give the atoms' displacements, much enlarged and seen along two edges of the cell. Those under 15% of the largest are left out.

## S2, at 0.0 meV/atom

Harmonic phonons, in a supercell of 168 atoms: the mean frequency is 12.30 THz and the highest 71.05 THz.
This small supercell only interpolates most wave vectors, so imaginary modes in it are weak evidence of instability. They came out at q = (0, 0.5, 0.5), 1.01i THz (its cell is too large to follow); q = (0, 0.5, 0), 0.90i THz (its cell is too large to follow).
On the mesh, 0.1% of the modes came out below 0.3i THz. Imaginary modes count as real in what follows.
The zero-point energy is 76.3 meV/atom. The vibrational free energy is 42.0 meV/atom at 300 K and -179.1 at 900 K, with entropies of 2.66 and 5.49 k per atom.

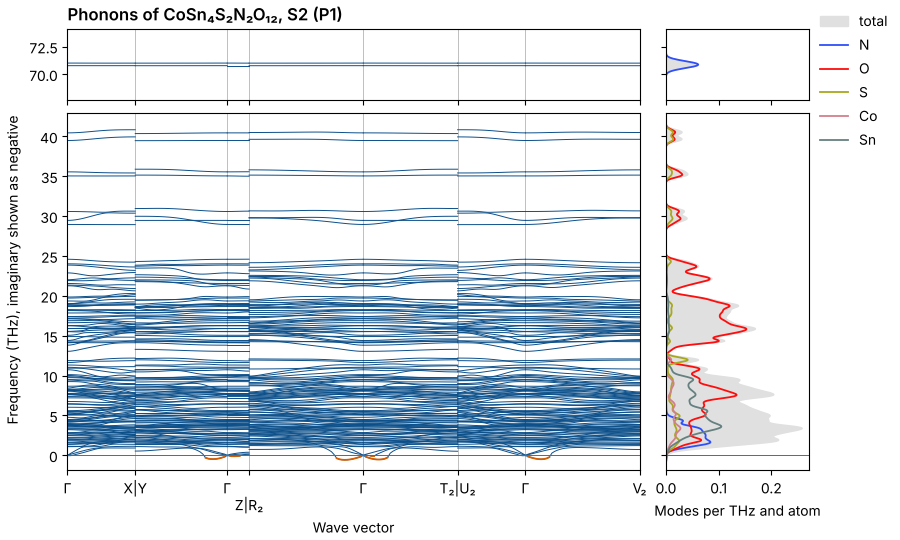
The phonon dispersion of S2, at 0.0 meV/atom, and its density of states by element, from finite displacements in a supercell of 1344 atoms in the learned potential, with no splitting of longitudinal and transverse optical modes at Γ (the frequency axis is broken). A branch dips to 0.58i THz, but only where it is interpolated: at the wave vectors that the supercell holds, none is imaginary. The search's smaller supercell had given 1.01i THz at q = (0, 0.5, 0.5), which this one doesn't bear out. The top tenth of the frequency range, which ends near 71.0 THz, is 100% N by kinetic energy, and the lowest 15% of the modes are 38% N, 26% O and 18% Sn.

## S3, at 0.0 meV/atom

Harmonic phonons, in a supercell of 168 atoms: the mean frequency is 12.28 THz and the highest 70.98 THz.
This small supercell only interpolates most wave vectors, so imaginary modes in it are weak evidence of instability. They came out at q = (0.5, 0, 0.5), 0.95i THz (its cell is too large to follow); q = (0.5, 0, 0), 0.95i THz (its cell is too large to follow); q = (0, 0.5, 0.5), 0.77i THz (its cell is too large to follow); q = (0, 0.5, 0), 0.56i THz (its cell is too large to follow).
On the mesh, 0.3% of the modes came out below 0.3i THz. Imaginary modes count as real in what follows.
The zero-point energy is 76.2 meV/atom. The vibrational free energy is 41.0 meV/atom at 300 K and -181.9 at 900 K, with entropies of 2.69 and 5.53 k per atom.

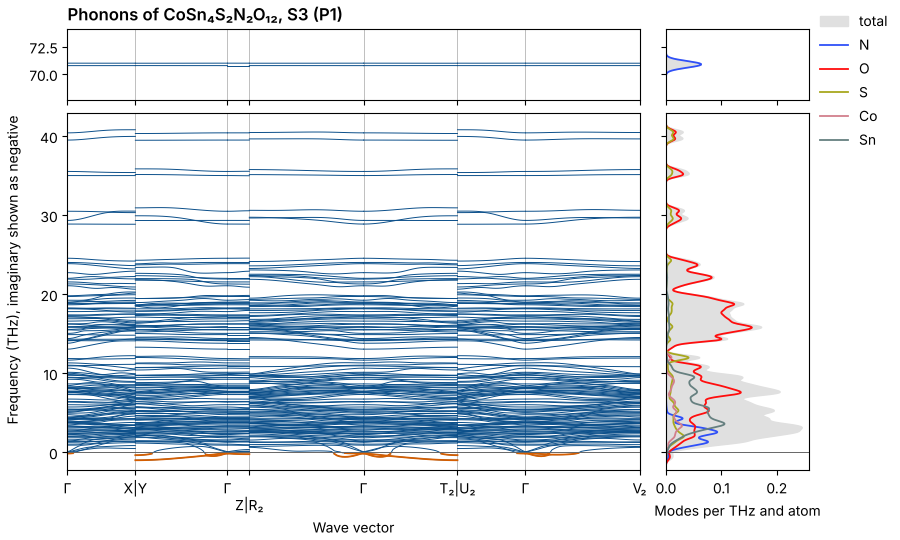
The phonon dispersion of S3, at 0.0 meV/atom, and its density of states by element, from finite displacements in a supercell of 1344 atoms in the learned potential, with no splitting of longitudinal and transverse optical modes at Γ (the frequency axis is broken). Branches fall to 0.99i THz, and 0.3% of all modes lie below 0.3i THz, so it is dynamically unstable. The top tenth of the frequency range, which ends near 71.0 THz, is 100% N by kinetic energy.

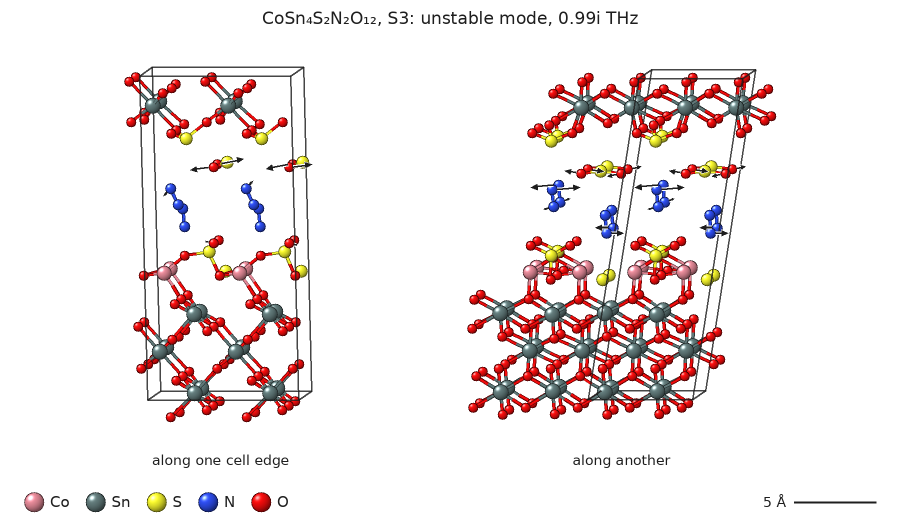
The softest mode of S3 among the wave vectors that the supercell holds, 0.99i THz at q = (0.5, 0, 0) in the primitive cell's axes, which is 61% O and 36% N by kinetic energy. Moved along it and relaxed, the structure fell by 0.4 meV/atom. The arrows give the atoms' displacements, much enlarged and seen along two edges of the cell. Those under 15% of the largest are left out.
